# Inelastic neutron scattering: Rb2Sr2AsN, polymorph S8

The nominal charges in Rb2Sr2AsN are Rb +1, Sr +2, As -3 and N -3.

The phonons here are calculated in the learned interatomic potential that was used for the structure search.

A neutron that creates a phonon loses that phonon's energy, so the scattering at each momentum transfer Q maps the spectrum. For one mode of angular frequency ω and eigenvector e, the strength is |Σ b·exp(−Q·U·Q/2)·(Q·e)/√m|²·(n + 1)·ħ/(2ω). Σ runs over the primitive cell's N atoms, b is the natural element's coherent scattering length in pymatgen's table, U the atom's mean square displacement, m its mass and n the mode's occupation. The dynamical matrix is taken at Q with the atoms' positions in its phases, so e already holds the phase factor through which the atoms interfere. S(Q, E) is the sum of the strengths in an energy bin, averaged over the directions of Q, and divided by N and by the bin's width. Modes under 0.1 THz are left out.

## Polymorph S8

The phonons are the learned potential's, from a supercell of 1008 atoms. In each of 40 shells of Q, 0.25 1/Å thick, 100 vectors were drawn at random. The table gives S(Q, E) in thousandths of fm² per meV and atom, averaged over ranges of Q in 1/Å. Empty rows are skipped. Below the optical modes the scattering comes from few of the vectors, and is the least sure. Warming fills the low modes, but its thermal factor also weakens every one-phonon line, so the warm spectrum can lie under the cold one at high energies.

| Energy (meV) | 20 K, Q 0 to 2 | 20 K, Q 2 to 4 | 20 K, Q 4 to 6 | 20 K, Q 6 to 8 | 20 K, Q 8 to 10 | 300 K, Q 2 to 10 |
| --- | --- | --- | --- | --- | --- | --- |
| 0.0 to 2.6 | 11.2 | 104.3 | 252.2 | 398.8 | 546.5 | 905.7 |
| 2.6 to 5.2 | 27.7 | 197.5 | 494.2 | 809.9 | 1077.2 | 733.5 |
| 5.2 to 7.8 | 12.3 | 105.3 | 254.2 | 437.5 | 630.6 | 389.2 |
| 7.8 to 10.4 | 8.8 | 69.1 | 171.5 | 298.2 | 443.5 | 260.2 |
| 10.4 to 13.0 | 5.3 | 39.9 | 100.1 | 178.0 | 262.0 | 151.8 |
| 13.0 to 15.6 | 4.9 | 37.5 | 96.6 | 168.7 | 249.4 | 130.5 |
| 15.6 to 18.2 | 3.8 | 25.4 | 68.0 | 119.4 | 177.0 | 84.5 |
| 18.2 to 20.8 | 3.1 | 18.0 | 53.2 | 88.5 | 134.6 | 59.8 |
| 20.8 to 23.4 | 2.7 | 13.4 | 44.0 | 74.9 | 111.9 | 45.6 |
| 23.4 to 26.0 | 0.4 | 1.6 | 4.1 | 8.2 | 10.8 | 3.7 |
| 26.0 to 28.6 | 1.6 | 7.9 | 20.4 | 35.9 | 48.5 | 16.3 |
| 28.6 to 31.2 | 2.3 | 11.5 | 30.2 | 53.3 | 70.0 | 26.7 |
| 31.2 to 33.8 | 2.1 | 13.3 | 35.1 | 60.9 | 82.7 | 28.5 |
| 33.8 to 36.4 | 1.9 | 11.5 | 31.9 | 55.4 | 77.9 | 26.0 |
| 36.4 to 39.0 | 2.8 | 18.0 | 45.8 | 84.0 | 108.8 | 38.9 |
| 39.0 to 41.6 | 3.1 | 19.8 | 51.8 | 92.8 | 127.2 | 43.3 |
| 41.6 to 44.2 | 1.0 | 6.3 | 17.6 | 31.8 | 41.8 | 14.7 |
| 44.2 to 46.8 | 1.6 | 10.6 | 26.4 | 46.7 | 65.7 | 22.3 |
| 46.8 to 49.4 | 1.3 | 7.5 | 19.7 | 32.0 | 48.3 | 16.4 |
| 49.4 to 52.0 | 1.1 | 6.7 | 16.4 | 28.3 | 40.2 | 13.8 |
| 52.0 to 54.6 | 1.0 | 5.9 | 14.9 | 24.3 | 36.6 | 12.1 |
| 54.6 to 57.2 | 2.4 | 16.4 | 42.4 | 71.9 | 106.1 | 33.5 |
| 90.9 to 93.5 | 0.4 | 2.2 | 9.6 | 13.6 | 19.0 | 4.6 |
| 132.5 to 135.1 | 0.3 | 3.9 | 4.4 | 9.5 | 16.4 | 3.7 |
| 135.1 to 137.7 | 0.3 | 3.2 | 4.8 | 10.6 | 14.8 | 3.7 |

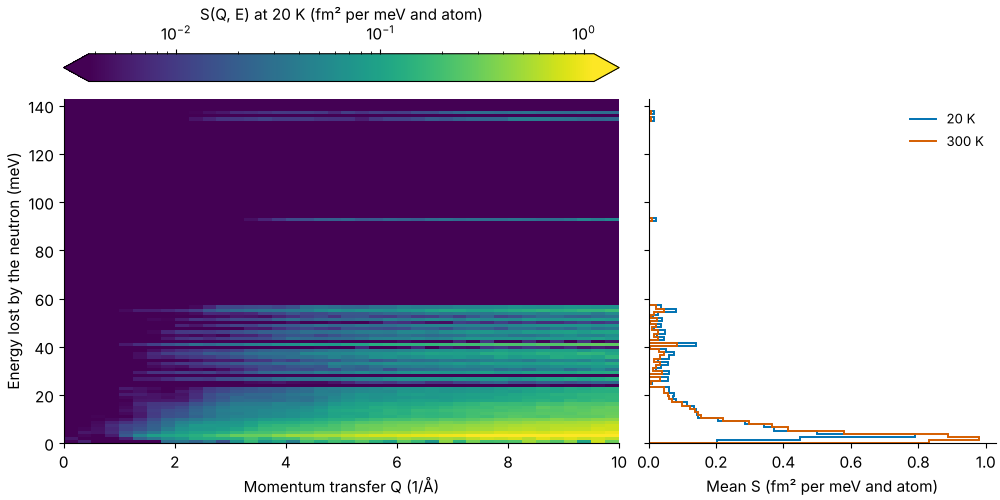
The coherent one-phonon scattering by a powder of S8 at 20 K (left, on a logarithmic scale), and its mean over Q from 2 to 10 1/Å at two temperatures (right). The speckle comes from sampling 100 vectors in each shell of Q.

These are the peaks of the mean spectrum at 20 K. A peak is a bin, 1.30 meV wide, that stands over three combined standard errors above the dip between it and any higher one. The search starts after the first bin that lies wholly above 0.1 THz, and at most the ten highest are listed.

| Energy (meV) | THz | S (fm² per meV and atom) | Standard error of S over ten batches of directions |
| --- | --- | --- | --- |
| 3.2 | 0.79 | 0.7892 | ±0.0061 |
| 26.6 | 6.44 | 0.0563 | ±0.0005 |
| 29.2 | 7.07 | 0.0599 | ±0.0013 |
| 33.1 | 8.01 | 0.0588 | ±0.0008 |
| 37.0 | 8.95 | 0.0760 | ±0.0020 |
| 40.9 | 9.89 | 0.1412 | ±0.0013 |
| 43.5 | 10.52 | 0.0459 | ±0.0010 |
| 46.1 | 11.15 | 0.0488 | ±0.0011 |
| 51.3 | 12.41 | 0.0401 | ±0.0009 |
| 55.2 | 13.35 | 0.0803 | ±0.0014 |

## Limits

As a test, six supercells were drawn from the harmonic phonons' own distribution of displacements, with zero-point motion. This is the rms force that the harmonic constants miss in them, as a share of the whole, at the first of 100, 300 and 600 K where it passes 40%. The test's supercell is smaller than the phonons', and has harmonic constants of its own. A large share need not shift an element's mean frequency much.

| T (K) | All atoms of S8 | N | As | Rb | Sr |
| --- | --- | --- | --- | --- | --- |
| 600 | 46% | 50% | 41% | 47% | 43% |

The bars cover the sampling alone. Incoherent scattering, absorption, scattering by several phonons and the modes' widths are left out, as is which Q and E an instrument can reach. In S8 46% of the rms force at 600 K isn't harmonic, so its values at that temperature and above are rough. No separate long-range electric term is added to the phonons, so the splitting of longitudinal from transverse optical modes is missing at Γ and rough near it.
